# The electronic structure of Tl4Bi3Sb13, state by state (part 2 of 2)

Tl4Bi3Sb13 is treated as an alloy, with no charges. A search with a learned interatomic potential found its low states, of which a few were chosen to stand for the rest. The states were relaxed in DFT (VASP 6.6.1, r²SCAN+rVV10, PAW, a cutoff of 600 eV, no spin-orbit coupling and no U), keeping their symmetry. They were picked by the potential's energies, as the lowest states of the close polymorphs and of some unlike ones, with samples of the orderings, so some low states are left out. The relaxations used a coarser k-mesh than the final energies and bands. A structure is given by its space group, its conventional cell in Å and degrees, and one atom of each site, with its Wyckoff position and fractional coordinates. Wave vectors and meshes refer to the primitive cell that was calculated, which isn't always the one printed. An atom's neighbours are those within 1.2 times the distance of its nearest, with each distance scaled by the two atoms' covalent radii, and any within the sum of those radii.

F2-48, an ordering of polymorph F2, has 60 atoms in the cell that was calculated.
Its relaxation, from the learned potential's structure, with the volume in Å³/atom, the pressure in GPa, the largest force in eV/Å and the energy in meV/atom above the last step's:
30.455 +1.42 0.383 +8.15
30.455 +1.25 0.397 +8.16
30.985 +0.63 0.376 +4.05
31.443 +0.15 0.229 +1.20
31.687 +0.09 0.085 -0.12
31.784 +0.02 0.070 -0.40
31.776 +0.06 0.098 -0.45
31.776 -0.01 0.113 -0.44
32.267 -0.44 0.152 +0.26
31.591 +0.25 0.494 0.00
The relaxation didn't finish. Its last structure:
Cm; a 22.410, b 4.354, c 39.612, α 90.0, β 99.4, γ 90.0
Tl 2a 0.023 0.000 0.119
Tl 2a 0.987 0.500 0.056
Tl 2a 0.034 0.000 0.874
Tl 2a 0.721 0.000 0.039
Tl 2a 0.662 0.000 0.118
Tl 2a 0.438 0.500 0.983
Tl 2a 0.384 0.500 0.871
Tl 2a 0.279 0.500 0.959
Tl 2a 0.228 0.000 0.873
Tl 2a 0.159 0.000 0.964
Tl 2a 0.778 0.500 0.110
Tl 2a 0.579 0.000 0.000
Bi 2a 0.766 0.000 0.415
Bi 2a 0.608 0.500 0.061
Bi 2a 0.098 0.000 0.415
Bi 2a 0.970 0.500 0.177
Bi 2a 0.876 0.000 0.085
Bi 2a 0.837 0.500 0.030
Bi 2a 0.141 0.500 0.904
Bi 2a 0.993 0.500 0.928
Bi 2a 0.105 0.000 0.807
Sb 2a 0.184 0.500 0.516
Sb 2a 0.679 0.500 0.316
Sb 2a 0.268 0.000 0.612
Sb 2a 0.352 0.500 0.710
Sb 2a 0.355 0.000 0.924
Sb 2a 0.811 0.500 0.375
Sb 2a 0.228 0.000 0.478
Sb 2a 0.812 0.000 0.574
Sb 2a 0.230 0.500 0.670
Sb 2a 0.315 0.000 0.770
Sb 2a 0.642 0.500 0.180
Sb 2a 0.017 0.000 0.515
Sb 2a 0.014 0.500 0.316
Sb 2a 0.102 0.500 0.613
Sb 2a 0.186 0.000 0.709
Sb 2a 0.142 0.500 0.374
Sb 2a 0.062 0.500 0.477
Sb 2a 0.145 0.000 0.574
Sb 2a 0.063 0.000 0.671
Sb 2a 0.148 0.500 0.765
Sb 2a 0.851 0.500 0.515
Sb 2a 0.931 0.500 0.414
Sb 2a 0.847 0.000 0.316
Sb 2a 0.935 0.000 0.612
Sb 2a 0.019 0.500 0.710
Sb 2a 0.974 0.000 0.375
Sb 2a 0.895 0.000 0.476
Sb 2a 0.979 0.500 0.574
Sb 2a 0.896 0.500 0.672
Sb 2a 0.978 0.000 0.768
Sb 2a 0.806 0.000 0.182
Sb 2a 0.763 0.500 0.221
Sb 2a 0.268 0.500 0.807
Sb 2a 0.724 0.000 0.278
Sb 2a 0.095 0.500 0.218
Sb 2a 0.057 0.000 0.277
Sb 2a 0.928 0.000 0.219
Sb 2a 0.937 0.500 0.808
Sb 2a 0.891 0.500 0.278
Tl has 6 to 12 neighbours at 3.16–3.98 Å (uncounted ones from 3.76); Bi has 5 to 9 neighbours at 2.97–3.74 Å; Sb has 3 to 8 neighbours at 2.89–3.50 Å (uncounted ones from 3.49).

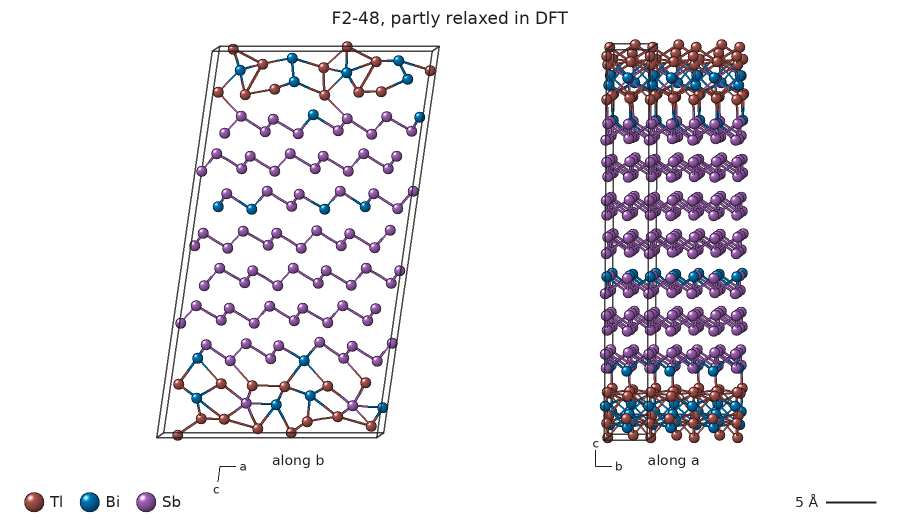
F2-48, partly relaxed in DFT, seen along b (left) and along a (right), with its conventional cell outlined.

Volume 31.78 Å³/atom. Energy 0.0 meV/atom above DFT's lowest, where the learned potential had +2.6 above its own lowest of these.
On the final k-mesh, 5×2×1, the largest force is 0.119 eV/Å.
It is a metal, with 0.181 states per eV and atom at the Fermi level, whose weight in the atoms' spheres is 35% Sb p, 20% Bi p, 18% Tl p, 10% Sb s and 8% Tl s.
The relaxation and the bands in r²SCAN+rVV10 took 18959 s on 60 CPU cores (Intel(R) Xeon(R) Processor), not counting earlier runs of it.
The density of states per eV and atom, smeared by 0.1 eV, against the energy in eV from the Fermi level. An orbital's share counts only what lies in the atoms' spheres. Energies with no states are left out. Columns: total, Sb s, Sb p, Tl s, Bi p.
-8.0: 0.26 0.12 0.01 0.02 0.00
-7.8: 0.15 0.05 0.01 0.02 0.00
-7.6: 0.14 0.04 0.00 0.03 0.00
-7.4: 0.16 0.04 0.00 0.04 0.00
-7.2: 0.16 0.05 0.01 0.03 0.00
-7.0: 0.13 0.02 0.00 0.04 0.00
-6.8: 0.21 0.03 0.01 0.07 0.01
-6.6: 0.24 0.03 0.01 0.08 0.01
-6.4: 0.18 0.03 0.01 0.06 0.00
-6.2: 0.16 0.03 0.01 0.06 0.00
-6.0: 0.17 0.01 0.01 0.08 0.00
-5.8: 0.19 0.01 0.01 0.09 0.00
-5.6: 0.29 0.01 0.03 0.11 0.01
-5.4: 0.32 0.01 0.07 0.06 0.01
-5.2: 0.34 0.01 0.08 0.05 0.01
-5.0: 0.27 0.01 0.08 0.03 0.01
-4.8: 0.34 0.01 0.10 0.04 0.01
-4.6: 0.36 0.01 0.12 0.02 0.01
-4.4: 0.35 0.01 0.12 0.01 0.01
-4.2: 0.42 0.01 0.15 0.01 0.01
-4.0: 0.43 0.01 0.15 0.00 0.02
-3.8: 0.51 0.01 0.19 0.00 0.02
-3.6: 0.62 0.01 0.23 0.00 0.03
-3.4: 0.59 0.01 0.21 0.01 0.03
-3.2: 0.60 0.01 0.20 0.01 0.04
-3.0: 0.60 0.01 0.19 0.01 0.05
-2.8: 0.66 0.01 0.22 0.01 0.05
-2.6: 0.68 0.02 0.24 0.01 0.05
-2.4: 0.63 0.02 0.21 0.01 0.05
-2.2: 0.66 0.02 0.22 0.01 0.05
-2.0: 0.74 0.02 0.25 0.01 0.06
-1.8: 0.66 0.02 0.22 0.01 0.06
-1.6: 0.60 0.02 0.18 0.01 0.06
-1.4: 0.58 0.02 0.17 0.01 0.06
-1.2: 0.53 0.02 0.14 0.02 0.06
-1.0: 0.50 0.02 0.13 0.02 0.06
-0.8: 0.42 0.02 0.11 0.01 0.05
-0.6: 0.34 0.02 0.07 0.01 0.04
-0.4: 0.32 0.02 0.06 0.01 0.04
-0.2: 0.18 0.01 0.04 0.01 0.02
0.0: 0.18 0.01 0.03 0.01 0.02
0.2: 0.24 0.01 0.04 0.01 0.02
0.4: 0.40 0.02 0.09 0.01 0.03
0.6: 0.58 0.03 0.15 0.01 0.04
0.8: 0.67 0.04 0.19 0.01 0.04
1.0: 0.67 0.04 0.20 0.01 0.04
1.2: 0.62 0.03 0.18 0.01 0.04
1.4: 0.64 0.03 0.19 0.01 0.05
1.6: 0.62 0.03 0.18 0.01 0.05
1.8: 0.67 0.03 0.20 0.01 0.04
2.0: 0.72 0.03 0.20 0.01 0.04
2.2: 0.70 0.02 0.21 0.01 0.04
2.4: 0.68 0.02 0.20 0.01 0.04
2.6: 0.61 0.02 0.18 0.01 0.04
2.8: 0.60 0.01 0.17 0.01 0.04
3.0: 0.52 0.01 0.15 0.01 0.03
3.2: 0.51 0.01 0.15 0.01 0.03
3.4: 0.53 0.01 0.15 0.01 0.03

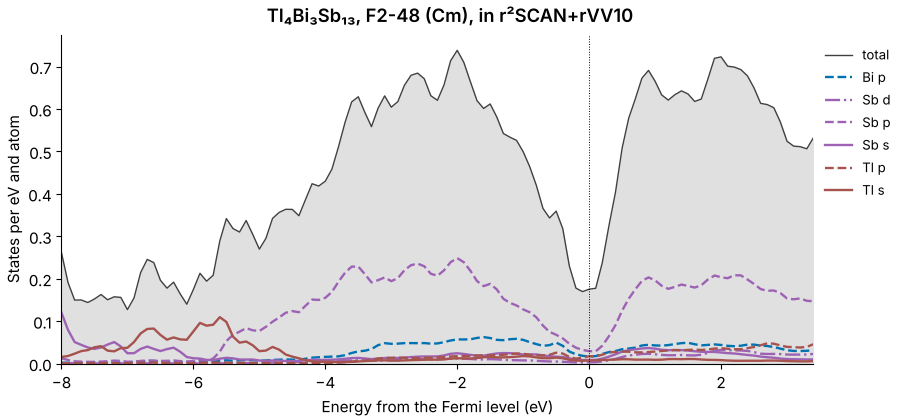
Density of states of F2-48, smeared by 0.1 eV. It is a metal. No bands along a path were calculated for this cell of 60 atoms.

F2-667, an ordering of polymorph F2, has 60 atoms in the cell that was calculated.
Its relaxation, from the learned potential's structure, with the volume in Å³/atom, the pressure in GPa, the largest force in eV/Å and the energy in meV/atom above the last step's:
30.276 -0.18 1.065 +63.07
30.886 -0.91 1.086 +63.34
30.391 -0.10 0.896 +47.36
30.540 +0.11 0.729 +33.98
30.646 +0.28 0.581 +23.01
30.959 +0.41 0.727 +15.20
31.081 +0.45 0.354 +10.22
31.133 +0.50 0.392 +8.90
31.133 +0.49 0.371 +9.14
31.735 -0.13 0.377 +8.99
31.735 -0.15 0.376 +8.99
31.171 +0.42 0.390 +8.84
31.262 +0.34 0.309 +5.78
31.358 +0.20 0.141 +3.37
31.433 +0.14 0.124 +2.09
31.495 +0.07 0.174 +1.27
31.495 +0.17 0.169 +1.71
32.027 -0.43 0.183 +2.52
31.495 +0.04 0.167 +1.71
32.042 -0.44 0.189 +2.54
31.476 +0.07 0.106 +0.53
31.521 +0.04 0.101 0.00
The relaxation didn't finish. Its last structure:
P1; a 4.322, b 11.602, c 38.725, α 96.7, β 93.0, γ 100.5
Tl 0.146 0.974 0.282
Tl 0.906 0.955 0.884
Tl 0.101 0.184 0.126
Tl 0.204 0.178 0.232
Tl 0.687 0.410 0.964
Tl 0.541 0.210 0.880
Tl 0.895 0.836 0.008
Tl 0.851 0.578 0.040
Tl 0.776 0.675 0.905
Tl 0.356 0.560 0.130
Tl 0.154 0.442 0.893
Tl 0.378 0.977 0.786
Bi 0.489 0.659 0.291
Bi 0.396 0.887 0.944
Bi 0.295 0.769 0.834
Bi 0.022 0.460 0.586
Bi 0.741 0.123 0.330
Bi 0.202 0.332 0.041
Bi 0.393 0.018 0.067
Bi 0.613 0.049 0.179
Bi 0.113 0.521 0.725
Sb 0.176 0.856 0.487
Sb 0.352 0.123 0.586
Sb 0.869 0.058 0.685
Sb 0.662 0.920 0.390
Sb 0.448 0.771 0.083
Sb 0.932 0.250 0.625
Sb 0.756 0.986 0.526
Sb 0.243 0.050 0.428
Sb 0.071 0.788 0.331
Sb 0.560 0.853 0.222
Sb 0.070 0.175 0.946
Sb 0.975 0.134 0.824
Sb 0.505 0.519 0.485
Sb 0.687 0.791 0.586
Sb 0.202 0.730 0.684
Sb 0.997 0.590 0.388
Sb 0.266 0.920 0.625
Sb 0.087 0.651 0.525
Sb 0.576 0.717 0.428
Sb 0.399 0.451 0.330
Sb 0.912 0.521 0.229
Sb 0.840 0.188 0.486
Sb 0.528 0.385 0.684
Sb 0.329 0.249 0.386
Sb 0.821 0.326 0.290
Sb 0.606 0.593 0.627
Sb 0.420 0.317 0.525
Sb 0.913 0.385 0.427
Sb 0.631 0.456 0.822
Sb 0.037 0.885 0.126
Sb 0.289 0.642 0.967
Sb 0.573 0.133 0.994
Sb 0.745 0.369 0.096
Sb 0.050 0.326 0.783
Sb 0.974 0.715 0.184
Sb 0.448 0.184 0.724
Sb 0.332 0.397 0.191
Sb 0.781 0.857 0.724
Sb 0.723 0.664 0.787
Tl has 6 to 11 neighbours at 3.03–4.00 Å (uncounted ones from 3.83); Bi has 5 to 8 neighbours at 2.94–3.63 Å (uncounted ones from 3.62); Sb has 4 to 9 neighbours at 2.85–3.57 Å (uncounted ones from 3.46).

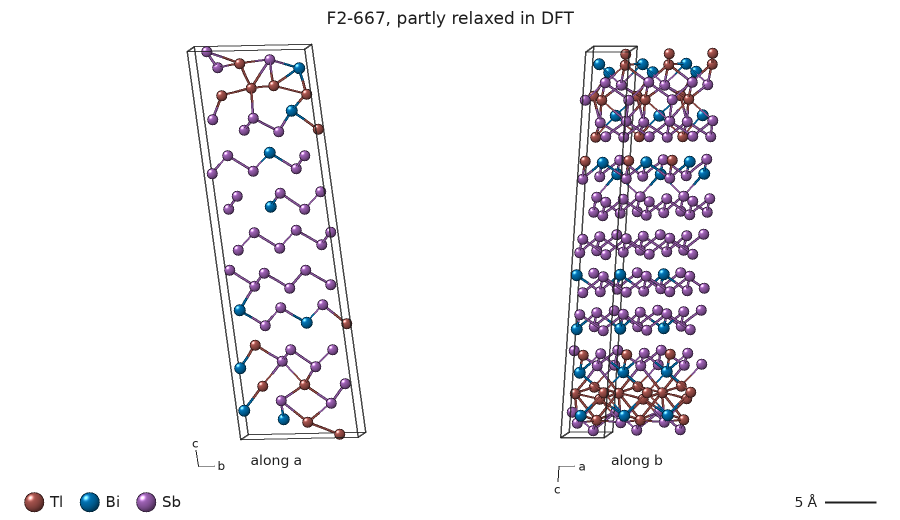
F2-667, partly relaxed in DFT, seen along a (left) and along b (right), with its conventional cell outlined.

Volume 31.52 Å³/atom. Energy +27.2 meV/atom above DFT's lowest, where the learned potential had +22.3 above its own lowest of these.
On the final k-mesh, 5×2×1, the largest force is 0.112 eV/Å.
It is a metal, with 0.331 states per eV and atom at the Fermi level, whose weight in the atoms' spheres is 43% Sb p, 23% Bi p, 11% Tl p, 8% Sb s and 8% Tl s.
The relaxation and the bands in r²SCAN+rVV10 took 23631 s on 16 CPU cores (AMD EPYC), not counting earlier runs of it.
The density of states per eV and atom, smeared by 0.1 eV, against the energy in eV from the Fermi level. An orbital's share counts only what lies in the atoms' spheres. Energies with no states are left out. Columns: total, Sb s, Sb p, Tl s, Bi p.
-8.0: 0.25 0.13 0.01 0.01 0.00
-7.8: 0.21 0.10 0.01 0.01 0.00
-7.6: 0.13 0.06 0.01 0.01 0.00
-7.4: 0.09 0.04 0.00 0.01 0.00
-7.2: 0.11 0.03 0.00 0.03 0.00
-7.0: 0.16 0.04 0.01 0.04 0.00
-6.8: 0.25 0.04 0.01 0.09 0.00
-6.6: 0.25 0.04 0.01 0.08 0.00
-6.4: 0.26 0.04 0.01 0.09 0.00
-6.2: 0.21 0.03 0.01 0.07 0.00
-6.0: 0.18 0.02 0.01 0.07 0.00
-5.8: 0.18 0.02 0.01 0.07 0.00
-5.6: 0.18 0.02 0.01 0.07 0.00
-5.4: 0.19 0.01 0.02 0.06 0.00
-5.2: 0.32 0.02 0.06 0.07 0.01
-5.0: 0.25 0.01 0.06 0.04 0.01
-4.8: 0.23 0.01 0.06 0.02 0.01
-4.6: 0.24 0.01 0.07 0.01 0.01
-4.4: 0.37 0.01 0.12 0.01 0.02
-4.2: 0.35 0.01 0.11 0.01 0.02
-4.0: 0.45 0.01 0.15 0.01 0.02
-3.8: 0.51 0.01 0.17 0.01 0.03
-3.6: 0.57 0.01 0.19 0.01 0.03
-3.4: 0.64 0.01 0.21 0.01 0.04
-3.2: 0.55 0.01 0.19 0.01 0.03
-3.0: 0.62 0.01 0.21 0.01 0.04
-2.8: 0.65 0.01 0.22 0.01 0.04
-2.6: 0.60 0.01 0.20 0.01 0.04
-2.4: 0.66 0.01 0.22 0.01 0.05
-2.2: 0.66 0.02 0.22 0.01 0.05
-2.0: 0.63 0.02 0.21 0.01 0.05
-1.8: 0.72 0.02 0.24 0.01 0.05
-1.6: 0.68 0.02 0.22 0.01 0.05
-1.4: 0.62 0.02 0.20 0.01 0.05
-1.2: 0.57 0.02 0.18 0.01 0.05
-1.0: 0.50 0.02 0.15 0.01 0.04
-0.8: 0.49 0.02 0.14 0.02 0.05
-0.6: 0.49 0.02 0.13 0.02 0.05
-0.4: 0.37 0.02 0.10 0.01 0.04
-0.2: 0.38 0.02 0.09 0.02 0.04
0.0: 0.33 0.01 0.08 0.01 0.04
0.2: 0.24 0.01 0.06 0.01 0.03
0.4: 0.24 0.01 0.05 0.01 0.02
0.6: 0.41 0.02 0.10 0.01 0.03
0.8: 0.47 0.02 0.12 0.01 0.03
1.0: 0.62 0.03 0.17 0.01 0.04
1.2: 0.64 0.03 0.18 0.01 0.04
1.4: 0.64 0.03 0.18 0.01 0.05
1.6: 0.59 0.03 0.17 0.01 0.04
1.8: 0.61 0.03 0.18 0.01 0.04
2.0: 0.58 0.02 0.18 0.01 0.04
2.2: 0.63 0.02 0.19 0.01 0.04
2.4: 0.71 0.02 0.21 0.01 0.05
2.6: 0.71 0.02 0.21 0.01 0.05
2.8: 0.60 0.02 0.18 0.01 0.04
3.0: 0.53 0.01 0.16 0.01 0.04
3.2: 0.59 0.01 0.17 0.01 0.04

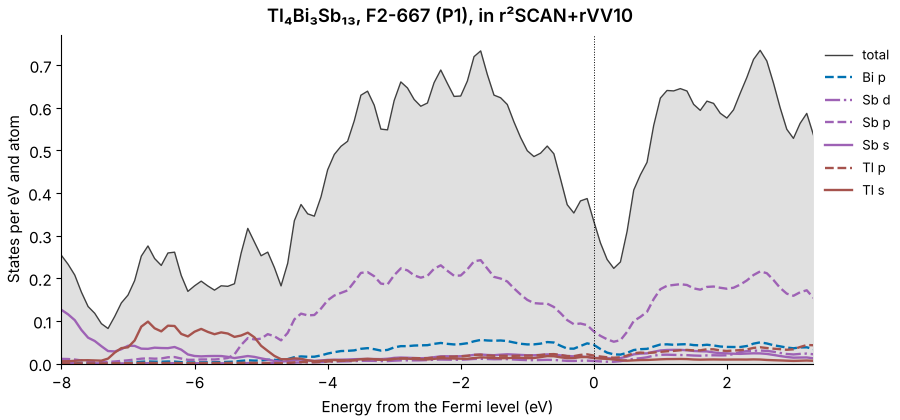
Density of states of F2-667, smeared by 0.1 eV. It is a metal. No bands along a path were calculated for this cell of 60 atoms.

F2-836, an ordering of polymorph F2, has 60 atoms in the cell that was calculated.
The relaxation didn't finish. Its last structure:
P1; a 4.318, b 11.564, c 38.378, α 82.3, β 89.9, γ 79.3
Tl 0.645 0.664 0.081
Tl 0.861 0.279 0.944
Tl 0.961 0.081 0.885
Tl 0.434 0.131 0.531
Tl 0.516 0.965 0.942
Tl 0.254 0.490 0.955
Tl 0.323 0.354 0.879
Tl 0.062 0.873 0.009
Tl 0.656 0.680 0.983
Tl 0.693 0.615 0.890
Tl 0.533 0.957 0.066
Tl 0.929 0.131 0.723
Bi 0.985 0.029 0.482
Bi 0.513 0.968 0.829
Bi 0.077 0.853 0.385
Bi 0.991 0.043 0.114
Bi 0.618 0.773 0.330
Bi 0.233 0.497 0.039
Bi 0.419 0.151 0.000
Bi 0.917 0.177 0.189
Bi 0.062 0.875 0.784
Sb 0.317 0.366 0.483
Sb 0.232 0.536 0.582
Sb 0.813 0.374 0.680
Sb 0.745 0.520 0.389
Sb 0.171 0.674 0.286
Sb 0.681 0.633 0.622
Sb 0.769 0.461 0.524
Sb 0.194 0.614 0.430
Sb 0.282 0.446 0.330
Sb 0.705 0.599 0.231
Sb 0.842 0.309 0.818
Sb 0.899 0.202 0.585
Sb 0.481 0.027 0.678
Sb 0.407 0.187 0.385
Sb 0.833 0.346 0.291
Sb 0.343 0.307 0.624
Sb 0.857 0.289 0.428
Sb 0.945 0.116 0.333
Sb 0.370 0.270 0.232
Sb 0.656 0.694 0.486
Sb 0.568 0.865 0.581
Sb 0.147 0.704 0.681
Sb 0.496 0.010 0.285
Sb 0.014 0.969 0.625
Sb 0.103 0.796 0.527
Sb 0.524 0.956 0.430
Sb 0.031 0.944 0.238
Sb 0.185 0.626 0.822
Sb 0.100 0.783 0.139
Sb 0.106 0.779 0.921
Sb 0.792 0.431 0.136
Sb 0.838 0.292 0.037
Sb 0.367 0.306 0.104
Sb 0.729 0.541 0.779
Sb 0.262 0.501 0.192
Sb 0.261 0.473 0.719
Sb 0.399 0.197 0.782
Sb 0.575 0.828 0.187
Sb 0.596 0.803 0.720
Tl has 6 to 11 neighbours at 3.02–3.82 Å (uncounted ones from 3.81); Bi has 4 to 8 neighbours at 2.96–3.57 Å (uncounted ones from 3.65); Sb has 5 to 9 neighbours at 2.81–3.67 Å (uncounted ones from 3.43).
Volume 31.09 Å³/atom. Energy +41.6 meV/atom above DFT's lowest, where the learned potential had +28.8 above its own lowest of these.
On the final k-mesh, 5×2×1, the largest force is 0.293 eV/Å.
It is a metal, with 0.331 states per eV and atom at the Fermi level, whose weight in the atoms' spheres is 46% Sb p, 18% Bi p, 13% Tl p, 9% Sb s and 5% Tl s.
The relaxation and the bands in r²SCAN+rVV10 took 10336 s on 60 CPU cores (AMD EPYC), not counting earlier runs of it.

F3-1, one ordering of polymorph F3, has 40 atoms in the cell that was calculated.
Its relaxation, from the learned potential's structure, with the volume in Å³/atom, the pressure in GPa, the largest force in eV/Å and the energy in meV/atom above the last step's:
30.135 +1.35 0.151 +5.98
30.741 +0.61 0.120 +1.84
31.256 +0.03 0.079 +0.37
31.373 -0.08 0.074 +0.37
31.297 +0.04 0.018 +0.01
31.297 +0.04 0.082 -1.24
31.926 -0.56 0.082 -0.37
31.434 -0.04 0.042 -1.77
31.434 -0.03 0.091 +1.15
30.809 +0.64 0.107 +2.52
31.276 +0.11 0.058 +0.25
31.328 +0.05 0.015 +0.02
31.374 -0.08 0.007 +0.02
31.327 +0.13 0.007 -0.01
31.359 -0.03 0.008 0.00
Relaxed:
P-1; a 10.603, b 10.922, c 12.078, α 93.2, β 108.1, γ 107.1
Tl 2i 0.200 0.045 0.128
Tl 2i 0.924 0.794 0.088
Tl 2i 0.565 0.713 0.903
Tl 2i 0.691 0.549 0.119
Bi 2i 0.957 0.385 0.718
Bi 2i 0.640 0.292 0.908
Bi 2i 0.860 0.205 0.092
Sb 2i 0.451 0.417 0.678
Sb 2i 0.259 0.006 0.503
Sb 2i 0.302 0.366 0.301
Sb 2i 0.396 0.053 0.879
Sb 2i 0.105 0.443 0.116
Sb 2i 0.203 0.671 0.701
Sb 2i 0.007 0.264 0.486
Sb 2i 0.242 0.493 0.496
Sb 2i 0.449 0.887 0.713
Sb 2i 0.951 0.918 0.678
Sb 2i 0.802 0.866 0.302
Sb 2i 0.699 0.166 0.699
Sb 2i 0.507 0.765 0.487
Tl has 8 or 9 neighbours at 3.18–3.73 Å (uncounted ones from 3.74); Bi has 7 neighbours at 2.99–3.61 Å; Sb has 5 to 7 neighbours at 2.89–3.52 Å (uncounted ones from 3.52).

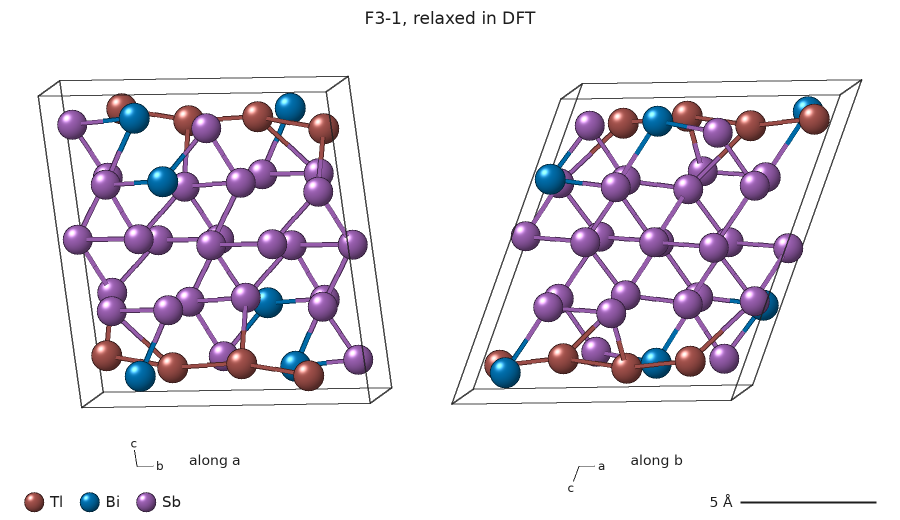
F3-1, relaxed in DFT, seen along a (left) and along b (right), with its conventional cell outlined.

Volume 31.36 Å³/atom. Energy +22.6 meV/atom above DFT's lowest, where the learned potential had +17.5 above its own lowest of these.
On the final k-mesh, 4×4×3, the largest force is 0.074 eV/Å.
It is a metal, with 0.304 states per eV and atom at the Fermi level, whose weight in the atoms' spheres is 47% Sb p, 15% Tl p, 14% Bi p, 9% Sb s and 5% Tl s.
The relaxation and the bands in r²SCAN+rVV10 took 12656 s on 60 CPU cores (Intel(R) Xeon(R) Processor), not counting earlier runs of it.
The density of states per eV and atom, smeared by 0.1 eV, against the energy in eV from the Fermi level. An orbital's share counts only what lies in the atoms' spheres. Energies with no states are left out. Columns: total, Sb s, Sb p, Tl s, Tl p, Bi p.
-8.0: 0.32 0.11 0.01 0.04 0.00 0.00
-7.8: 0.26 0.08 0.01 0.05 0.00 0.00
-7.6: 0.22 0.07 0.01 0.04 0.00 0.00
-7.4: 0.17 0.05 0.01 0.03 0.00 0.00
-7.2: 0.15 0.05 0.01 0.02 0.00 0.00
-7.0: 0.14 0.04 0.01 0.03 0.00 0.00
-6.8: 0.20 0.03 0.01 0.07 0.00 0.00
-6.6: 0.24 0.05 0.01 0.07 0.00 0.00
-6.4: 0.22 0.05 0.01 0.06 0.00 0.00
-6.2: 0.12 0.03 0.01 0.04 0.00 0.00
-6.0: 0.15 0.01 0.01 0.06 0.00 0.00
-5.8: 0.11 0.01 0.01 0.05 0.00 0.00
-5.6: 0.19 0.01 0.02 0.07 0.00 0.00
-5.4: 0.13 0.01 0.02 0.04 0.00 0.00
-5.2: 0.25 0.01 0.05 0.06 0.00 0.01
-5.0: 0.31 0.01 0.07 0.05 0.00 0.01
-4.8: 0.32 0.01 0.09 0.02 0.00 0.01
-4.6: 0.34 0.01 0.10 0.02 0.00 0.01
-4.4: 0.39 0.01 0.12 0.02 0.00 0.02
-4.2: 0.38 0.01 0.12 0.01 0.00 0.02
-4.0: 0.45 0.01 0.14 0.02 0.01 0.03
-3.8: 0.54 0.01 0.17 0.02 0.01 0.03
-3.6: 0.58 0.01 0.19 0.01 0.01 0.04
-3.4: 0.66 0.01 0.22 0.01 0.01 0.04
-3.2: 0.73 0.01 0.24 0.01 0.01 0.05
-3.0: 0.64 0.01 0.22 0.01 0.01 0.04
-2.8: 0.59 0.01 0.20 0.01 0.01 0.04
-2.6: 0.63 0.01 0.21 0.01 0.01 0.05
-2.4: 0.65 0.02 0.22 0.01 0.01 0.05
-2.2: 0.69 0.02 0.23 0.01 0.01 0.05
-2.0: 0.64 0.02 0.21 0.01 0.01 0.05
-1.8: 0.62 0.02 0.21 0.01 0.02 0.05
-1.6: 0.66 0.02 0.22 0.01 0.02 0.05
-1.4: 0.59 0.02 0.19 0.01 0.02 0.05
-1.2: 0.52 0.02 0.16 0.01 0.01 0.05
-1.0: 0.52 0.02 0.15 0.01 0.02 0.05
-0.8: 0.43 0.02 0.12 0.01 0.02 0.04
-0.6: 0.38 0.02 0.10 0.01 0.02 0.03
-0.4: 0.35 0.02 0.09 0.01 0.02 0.03
-0.2: 0.30 0.01 0.08 0.01 0.02 0.02
0.0: 0.30 0.01 0.07 0.01 0.02 0.02
0.2: 0.36 0.02 0.09 0.01 0.03 0.02
0.4: 0.45 0.02 0.11 0.01 0.03 0.03
0.6: 0.51 0.03 0.13 0.01 0.03 0.03
0.8: 0.54 0.03 0.14 0.01 0.03 0.04
1.0: 0.58 0.03 0.16 0.01 0.03 0.04
1.2: 0.56 0.03 0.16 0.01 0.03 0.03
1.4: 0.59 0.03 0.18 0.01 0.03 0.04
1.6: 0.59 0.03 0.17 0.01 0.04 0.04
1.8: 0.61 0.02 0.17 0.01 0.04 0.04
2.0: 0.57 0.02 0.16 0.01 0.04 0.04
2.2: 0.66 0.02 0.19 0.01 0.05 0.04
2.4: 0.68 0.02 0.20 0.01 0.04 0.04
2.6: 0.64 0.02 0.19 0.01 0.04 0.04
2.8: 0.67 0.02 0.20 0.01 0.04 0.05
3.0: 0.64 0.02 0.19 0.01 0.04 0.05
3.2: 0.58 0.01 0.17 0.01 0.04 0.04
3.4: 0.62 0.01 0.17 0.01 0.05 0.05
3.6: 0.59 0.01 0.16 0.01 0.05 0.05
3.8: 0.59 0.01 0.16 0.01 0.04 0.05
4.0: 0.58 0.01 0.16 0.01 0.04 0.04
4.2: 0.50 0.01 0.14 0.00 0.04 0.03

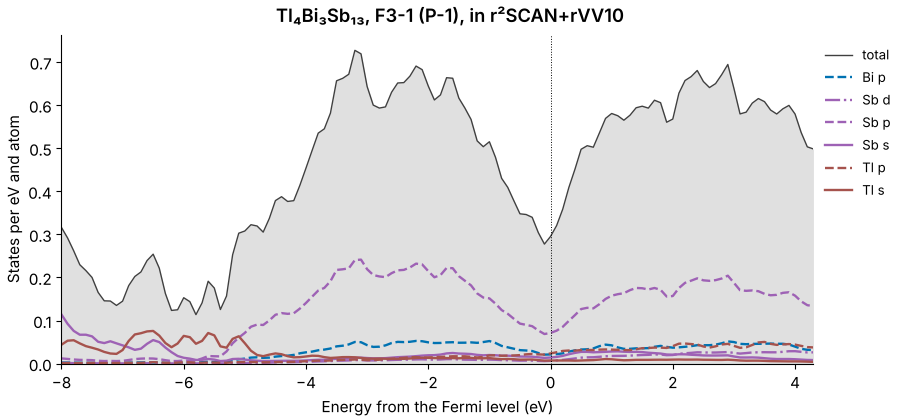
Density of states of F3-1, smeared by 0.1 eV. It is a metal. No bands along a path were calculated for this cell of 40 atoms.

F3-1469, an ordering of polymorph F3, has 40 atoms in the cell that was calculated.
The relaxation didn't finish. Its last structure:
P1; a 10.711, b 10.741, c 11.954, α 86.8, β 75.7, γ 72.4
Tl 0.417 0.588 0.027
Tl 0.705 0.509 0.185
Tl 0.937 0.237 0.212
Tl 0.848 0.952 0.810
Tl 0.358 0.460 0.817
Tl 0.123 0.355 0.007
Tl 0.513 0.405 0.391
Tl 0.672 0.314 0.994
Bi 0.320 0.296 0.583
Bi 0.674 0.017 0.217
Bi 0.995 0.905 0.415
Bi 0.593 0.696 0.805
Bi 0.726 0.669 0.418
Bi 0.391 0.118 0.012
Sb 0.448 0.254 0.190
Sb 0.258 0.638 0.396
Sb 0.542 0.057 0.608
Sb 0.109 0.206 0.797
Sb 0.214 0.993 0.183
Sb 0.003 0.397 0.388
Sb 0.785 0.315 0.608
Sb 0.229 0.173 0.411
Sb 0.426 0.765 0.231
Sb 0.959 0.750 0.178
Sb 0.755 0.132 0.397
Sb 0.033 0.557 0.610
Sb 0.810 0.788 0.596
Sb 0.173 0.525 0.226
Sb 0.947 0.085 0.975
Sb 0.494 0.903 0.401
Sb 0.277 0.817 0.615
Sb 0.560 0.537 0.590
Sb 0.100 0.690 0.784
Sb 0.886 0.633 0.004
Sb 0.646 0.846 0.987
Sb 0.614 0.193 0.776
Sb 0.062 0.048 0.590
Sb 0.876 0.422 0.780
Sb 0.156 0.852 0.010
Sb 0.369 0.929 0.782
Tl has 6 neighbours at 2.98–3.55 Å; Bi has 5 or 6 neighbours at 2.93–3.55 Å (uncounted ones from 3.57); Sb has 5 or 6 neighbours at 2.87–3.52 Å (uncounted ones from 3.42).
Volume 31.74 Å³/atom. Energy +47.0 meV/atom above DFT's lowest, where the learned potential had +37.4 above its own lowest of these.
On the final k-mesh, 3×2×2, the largest force is 0.034 eV/Å.
It is a metal, with 0.379 states per eV and atom at the Fermi level, whose weight in the atoms' spheres is 50% Sb p, 14% Bi p, 14% Tl p, 8% Sb s and 6% Tl s.
The relaxation and the bands in r²SCAN+rVV10 took 1148 s on 60 CPU cores (AMD EPYC), not counting earlier runs of it.

F3-354, an ordering of polymorph F3, has 40 atoms in the cell that was calculated.
Relaxed:
P1; a 10.776, b 10.818, c 12.093, α 109.4, β 92.3, γ 106.6
Tl 0.154 0.772 0.412
Tl 0.812 0.203 0.599
Tl 0.572 0.807 0.801
Tl 0.835 0.044 0.805
Tl 0.094 0.288 0.804
Tl 0.336 0.546 0.797
Tl 0.126 0.621 0.003
Tl 0.447 0.142 0.801
Bi 0.646 0.752 0.406
Bi 0.415 0.009 0.414
Bi 0.758 0.064 0.206
Bi 0.713 0.422 0.797
Bi 0.824 0.711 0.597
Bi 0.659 0.276 0.402
Sb 0.260 0.541 0.198
Sb 0.071 0.458 0.582
Sb 0.301 0.697 0.602
Sb 0.031 0.312 0.186
Sb 0.602 0.602 0.011
Sb 0.208 0.897 0.780
Sb 0.994 0.808 0.193
Sb 0.324 0.224 0.592
Sb 0.775 0.574 0.188
Sb 0.158 0.252 0.407
Sb 0.571 0.963 0.596
Sb 0.934 0.016 0.389
Sb 0.524 0.829 0.189
Sb 0.107 0.094 0.006
Sb 0.505 0.309 0.193
Sb 0.910 0.503 0.410
Sb 0.545 0.463 0.616
Sb 0.284 0.072 0.183
Sb 0.626 0.132 0.006
Sb 0.857 0.357 0.018
Sb 0.362 0.863 0.009
Sb 0.416 0.514 0.389
Sb 0.370 0.382 0.005
Sb 0.050 0.965 0.622
Sb 0.879 0.868 0.995
Sb 0.952 0.655 0.809
Tl has 6 to 10 neighbours at 3.05–3.87 Å (uncounted ones from 3.94); Bi has 5 or 6 neighbours at 2.96–3.61 Å (uncounted ones from 3.62); Sb has 4 to 7 neighbours at 2.88–3.53 Å (uncounted ones from 3.48).
Volume 31.49 Å³/atom. Energy +35.4 meV/atom above DFT's lowest, where the learned potential had +29.8 above its own lowest of these.
On the final k-mesh, 4×4×3, the largest force is 0.022 eV/Å.
It is a metal, with 0.367 states per eV and atom at the Fermi level, whose weight in the atoms' spheres is 52% Sb p, 15% Bi p, 10% Tl p, 9% Sb s and 5% Tl s.
The relaxation and the bands in r²SCAN+rVV10 took 6456 s on 60 CPU cores (Intel(R) Xeon(R) Processor), not counting earlier runs of it.

F3-424, an ordering of polymorph F3, has 40 atoms in the cell that was calculated.
Relaxed:
P1; a 10.814, b 10.840, c 11.876, α 73.9, β 87.4, γ 71.3
Tl 0.947 0.458 0.395
Tl 0.988 0.300 0.795
Tl 0.408 0.580 0.990
Tl 0.494 0.306 0.819
Tl 0.103 0.505 0.597
Tl 0.750 0.051 0.792
Tl 0.792 0.398 0.201
Tl 0.548 0.658 0.193
Bi 0.786 0.910 0.184
Bi 0.261 0.039 0.818
Bi 0.858 0.247 0.593
Bi 0.053 0.142 0.197
Bi 0.161 0.341 0.014
Bi 0.580 0.509 0.590
Sb 0.758 0.550 0.814
Sb 0.350 0.749 0.611
Sb 0.697 0.695 0.411
Sb 0.013 0.795 0.818
Sb 0.598 0.999 0.602
Sb 0.688 0.201 0.393
Sb 0.824 0.762 0.581
Sb 0.234 0.576 0.782
Sb 0.448 0.960 0.392
Sb 0.214 0.191 0.411
Sb 0.086 0.010 0.582
Sb 0.493 0.810 0.779
Sb 0.924 0.081 0.012
Sb 0.288 0.407 0.195
Sb 0.189 0.713 0.384
Sb 0.458 0.425 0.414
Sb 0.344 0.248 0.588
Sb 0.304 0.902 0.213
Sb 0.392 0.102 0.999
Sb 0.884 0.622 0.982
Sb 0.657 0.850 0.998
Sb 0.670 0.358 0.989
Sb 0.957 0.930 0.417
Sb 0.556 0.139 0.216
Sb 0.149 0.844 0.999
Sb 0.071 0.641 0.208
Tl has 6 neighbours at 3.06–3.54 Å; Bi has 5 or 6 neighbours at 2.96–3.55 Å (uncounted ones from 3.60); Sb has 5 or 6 neighbours at 2.86–3.49 Å (uncounted ones from 3.52).
Volume 31.64 Å³/atom. Energy +38.8 meV/atom above DFT's lowest, where the learned potential had +32.1 above its own lowest of these.
On the final k-mesh, 4×4×3, the largest force is 0.076 eV/Å.
It is a metal, with 0.344 states per eV and atom at the Fermi level, whose weight in the atoms' spheres is 52% Sb p, 13% Bi p, 12% Tl p, 8% Sb s and 6% Tl s.
The relaxation and the bands in r²SCAN+rVV10 took 12805 s on 60 CPU cores (Intel(R) Xeon(R) Processor), not counting earlier runs of it.

F3-556, an ordering of polymorph F3, has 40 atoms in the cell that was calculated.
The relaxation didn't finish. Its last structure:
P1; a 10.792, b 11.283, c 11.686, α 71.4, β 89.5, γ 70.4
Tl 0.846 0.880 0.200
Tl 0.244 0.563 0.788
Tl 0.322 0.389 0.202
Tl 0.498 0.296 0.794
Tl 0.089 0.490 0.597
Tl 0.052 0.156 0.201
Tl 0.375 0.114 0.004
Tl 0.586 0.117 0.211
Bi 0.697 0.686 0.389
Bi 0.497 0.813 0.812
Bi 0.198 0.716 0.401
Bi 0.131 0.371 0.989
Bi 0.637 0.373 0.996
Bi 0.151 0.867 0.999
Sb 0.751 0.538 0.797
Sb 0.363 0.748 0.588
Sb 0.941 0.462 0.381
Sb 0.986 0.314 0.810
Sb 0.391 0.594 0.991
Sb 0.974 0.798 0.800
Sb 0.596 0.991 0.602
Sb 0.699 0.220 0.405
Sb 0.841 0.774 0.596
Sb 0.250 0.042 0.800
Sb 0.858 0.234 0.602
Sb 0.449 0.955 0.418
Sb 0.212 0.183 0.416
Sb 0.100 0.017 0.600
Sb 0.901 0.097 0.988
Sb 0.455 0.432 0.414
Sb 0.347 0.257 0.587
Sb 0.768 0.054 0.797
Sb 0.308 0.880 0.201
Sb 0.798 0.388 0.209
Sb 0.542 0.653 0.189
Sb 0.878 0.628 0.996
Sb 0.638 0.844 0.017
Sb 0.595 0.516 0.594
Sb 0.954 0.943 0.410
Sb 0.055 0.617 0.194
Tl has 6 neighbours at 3.05–3.41 Å; Bi has 6 neighbours at 2.95–3.53 Å; Sb has 5 or 6 neighbours at 2.88–3.53 Å (uncounted ones from 3.54).
Volume 31.56 Å³/atom. Energy +47.9 meV/atom above DFT's lowest, where the learned potential had +33.5 above its own lowest of these.
On the final k-mesh, 2×2×2, the largest force is 0.164 eV/Å.
It is a metal, with 0.414 states per eV and atom at the Fermi level, whose weight in the atoms' spheres is 51% Sb p, 13% Tl p, 13% Bi p, 8% Sb s and 6% Tl s.
The relaxation and the bands in r²SCAN+rVV10 took 1497 s on 60 CPU cores (Intel(R) Xeon(R) Processor), not counting earlier runs of it.

F3-854, an ordering of polymorph F3, has 40 atoms in the cell that was calculated.
The relaxation didn't finish. Its last structure:
P1; a 10.724, b 10.762, c 12.309, α 109.4, β 92.3, γ 107.3
Tl 0.633 0.730 0.395
Tl 0.396 0.007 0.397
Tl 0.148 0.248 0.410
Tl 0.880 0.991 0.388
Tl 0.226 0.040 0.192
Tl 0.355 0.851 0.998
Tl 0.374 0.369 0.008
Tl 0.878 0.871 0.016
Bi 0.010 0.293 0.176
Bi 0.564 0.959 0.617
Bi 0.905 0.507 0.415
Bi 0.191 0.391 0.807
Bi 0.102 0.617 0.006
Bi 0.943 0.642 0.797
Sb 0.248 0.548 0.216
Sb 0.059 0.457 0.611
Sb 0.288 0.684 0.609
Sb 0.617 0.617 0.018
Sb 0.211 0.906 0.777
Sb 0.988 0.772 0.216
Sb 0.311 0.216 0.609
Sb 0.156 0.743 0.388
Sb 0.748 0.536 0.186
Sb 0.731 0.057 0.195
Sb 0.792 0.196 0.614
Sb 0.519 0.808 0.189
Sb 0.116 0.109 0.995
Sb 0.706 0.404 0.788
Sb 0.488 0.290 0.213
Sb 0.808 0.706 0.595
Sb 0.540 0.446 0.617
Sb 0.656 0.256 0.382
Sb 0.694 0.901 0.809
Sb 0.954 0.148 0.787
Sb 0.610 0.107 0.989
Sb 0.842 0.347 0.005
Sb 0.461 0.661 0.786
Sb 0.392 0.484 0.385
Sb 0.034 0.941 0.610
Sb 0.440 0.142 0.790
Tl has 6 neighbours at 3.04–3.46 Å; Bi has 6 neighbours at 2.96–3.54 Å; Sb has 4 to 6 neighbours at 2.88–3.52 Å (uncounted ones from 3.46).
Volume 31.60 Å³/atom. Energy +45.7 meV/atom above DFT's lowest, where the learned potential had +35.1 above its own lowest of these.
On the final k-mesh, 2×3×2, the largest force is 0.040 eV/Å.
It is a metal, with 0.395 states per eV and atom at the Fermi level, whose weight in the atoms' spheres is 50% Sb p, 15% Bi p, 12% Tl p, 8% Sb s and 6% Tl s.
The relaxation and the bands in r²SCAN+rVV10 took 2151 s on 60 CPU cores (Intel(R) Xeon(R) Processor), not counting earlier runs of it.

S2624, an ordered state of polymorph S6, has 20 atoms in the cell that was calculated.
Relaxed:
R3m; a 4.289, b 4.289, c 118.687, α 90.0, β 90.0, γ 120.0
Tl 3a 0.000 0.000 0.206
Tl 3a 0.667 0.333 0.039
Tl 3a 0.333 0.667 0.122
Tl 3a 0.333 0.667 0.322
Bi 3a 0.333 0.667 0.071
Bi 3a 0.333 0.667 0.174
Bi 3a 0.333 0.667 0.270
Sb 3a 0.667 0.333 0.141
Sb 3a 0.000 0.000 0.104
Sb 3a 0.667 0.333 0.238
Sb 3a 0.000 0.000 0.304
Sb 3a 0.000 0.000 0.007
Sb 3a 0.667 0.333 0.090
Sb 3a 0.000 0.000 0.154
Sb 3a 0.667 0.333 0.188
Sb 3a 0.333 0.667 0.224
Sb 3a 0.000 0.000 0.256
Sb 3a 0.667 0.333 0.290
Sb 3a 0.333 0.667 0.021
Sb 3a 0.000 0.000 0.056
Tl has 6 neighbours at 3.25–3.32 Å; Bi has 6 neighbours at 3.00–3.42 Å; Sb has 6 neighbours at 2.95–3.42 Å.
Volume 31.51 Å³/atom. Energy +30.7 meV/atom above DFT's lowest, where the learned potential had +27.4 above its own lowest of these.
On the final k-mesh, 9×9×1, the largest force is 0.012 eV/Å.
It is a metal, with 0.430 states per eV and atom at the Fermi level, whose weight in the atoms' spheres is 48% Sb p, 16% Tl p, 11% Sb s, 11% Bi p and 6% Sb d.
The relaxation and the bands in r²SCAN+rVV10 took 13904 s on 60 CPU cores (Intel(R) Xeon(R) Processor), not counting earlier runs of it.

S6, an ordered state, has 40 atoms in the cell that was calculated.
Its relaxation, from the learned potential's structure, with the volume in Å³/atom, the pressure in GPa, the largest force in eV/Å and the energy in meV/atom above the last step's:
29.936 +1.38 0.179 +8.19
30.539 +0.53 0.176 +3.64
31.109 +0.12 0.100 +0.66
31.318 -0.01 0.091 +0.48
31.242 +0.01 0.030 0.00
Relaxed:
P1; a 8.740, b 9.262, c 15.459, α 87.0, β 89.7, γ 89.8
Tl 0.359 0.441 0.209
Tl 0.711 0.296 0.202
Tl 0.948 0.560 0.217
Tl 0.093 0.206 0.209
Tl 0.861 0.940 0.206
Tl 0.212 0.795 0.205
Tl 0.444 0.061 0.213
Tl 0.594 0.707 0.208
Bi 0.653 0.473 0.392
Bi 0.148 0.519 0.025
Bi 0.656 0.972 0.393
Bi 0.153 0.971 0.392
Bi 0.649 0.021 0.024
Bi 0.152 0.025 0.024
Sb 0.906 0.752 0.415
Sb 0.903 0.721 0.604
Sb 0.901 0.274 0.813
Sb 0.156 0.469 0.396
Sb 0.154 0.512 0.612
Sb 0.651 0.482 0.806
Sb 0.653 0.512 0.613
Sb 0.151 0.482 0.804
Sb 0.910 0.260 0.415
Sb 0.904 0.222 0.604
Sb 0.402 0.735 0.001
Sb 0.400 0.243 0.003
Sb 0.651 0.527 0.024
Sb 0.900 0.771 0.814
Sb 0.401 0.257 0.416
Sb 0.403 0.222 0.605
Sb 0.402 0.772 0.813
Sb 0.654 0.014 0.612
Sb 0.151 0.980 0.805
Sb 0.153 0.012 0.613
Sb 0.650 0.982 0.805
Sb 0.406 0.754 0.415
Sb 0.403 0.721 0.604
Sb 0.898 0.240 0.001
Sb 0.894 0.736 0.003
Sb 0.401 0.273 0.814
Tl has 9 to 11 neighbours at 3.18–3.86 Å (uncounted ones from 3.75); Bi has 7 neighbours at 2.97–3.53 Å; Sb has 4 to 7 neighbours at 2.89–3.53 Å (uncounted ones from 3.46).

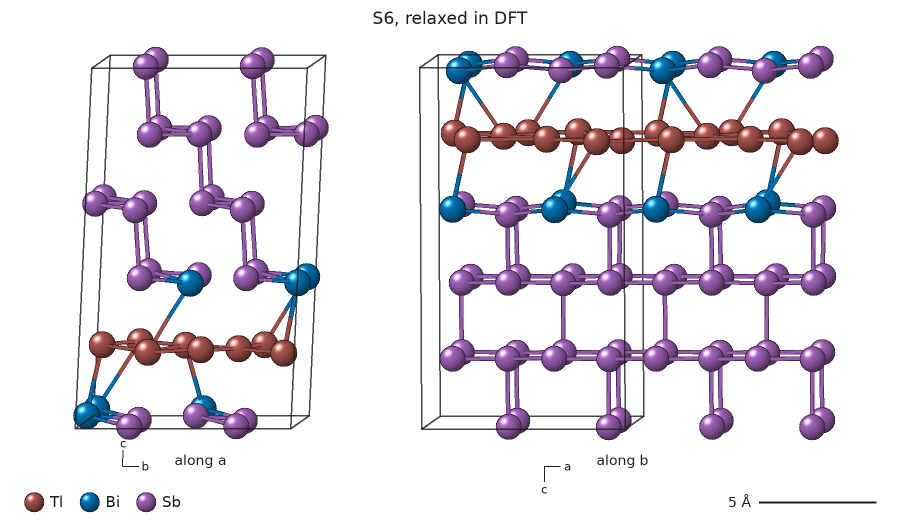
S6, relaxed in DFT, seen along a (left) and along b (right), with its conventional cell outlined.

Volume 31.24 Å³/atom. Energy +6.3 meV/atom above DFT's lowest, where the learned potential had +2.9 above its own lowest of these.
On the final k-mesh, 4×4×2, the largest force is 0.074 eV/Å.
It is a metal, with 0.216 states per eV and atom at the Fermi level, whose weight in the atoms' spheres is 39% Sb p, 19% Bi p, 16% Tl p, 10% Sb s and 7% Tl s.
The relaxation and the bands in r²SCAN+rVV10 took 179.03 CPU core-hours.
The density of states per eV and atom, smeared by 0.1 eV, against the energy in eV from the Fermi level. An orbital's share counts only what lies in the atoms' spheres. Energies with no states are left out. Columns: total, Sb s, Sb p, Tl s, Tl p, Bi p.
-8.0: 0.39 0.15 0.01 0.05 0.00 0.00
-7.8: 0.15 0.05 0.01 0.03 0.00 0.00
-7.6: 0.15 0.03 0.00 0.04 0.00 0.00
-7.4: 0.20 0.06 0.01 0.04 0.00 0.00
-7.2: 0.25 0.09 0.01 0.04 0.00 0.00
-7.0: 0.15 0.05 0.01 0.03 0.00 0.00
-6.8: 0.10 0.01 0.00 0.04 0.00 0.00
-6.6: 0.15 0.01 0.00 0.06 0.00 0.00
-6.4: 0.18 0.03 0.01 0.06 0.00 0.00
-6.2: 0.14 0.03 0.01 0.04 0.00 0.00
-6.0: 0.14 0.01 0.01 0.06 0.00 0.00
-5.8: 0.14 0.01 0.01 0.06 0.00 0.00
-5.6: 0.14 0.01 0.01 0.06 0.00 0.00
-5.4: 0.14 0.00 0.03 0.03 0.00 0.00
-5.2: 0.28 0.01 0.07 0.04 0.00 0.01
-5.0: 0.31 0.00 0.08 0.04 0.00 0.01
-4.8: 0.42 0.01 0.11 0.06 0.00 0.02
-4.6: 0.46 0.01 0.13 0.04 0.00 0.02
-4.4: 0.34 0.01 0.10 0.02 0.00 0.01
-4.2: 0.46 0.01 0.15 0.01 0.00 0.02
-4.0: 0.45 0.01 0.14 0.01 0.01 0.03
-3.8: 0.56 0.01 0.18 0.02 0.01 0.03
-3.6: 0.65 0.01 0.22 0.02 0.01 0.04
-3.4: 0.63 0.01 0.21 0.02 0.01 0.04
-3.2: 0.69 0.01 0.24 0.01 0.01 0.04
-3.0: 0.66 0.01 0.23 0.01 0.01 0.04
-2.8: 0.66 0.01 0.23 0.01 0.01 0.04
-2.6: 0.68 0.02 0.24 0.01 0.01 0.05
-2.4: 0.63 0.02 0.22 0.01 0.01 0.04
-2.2: 0.65 0.02 0.23 0.01 0.01 0.04
-2.0: 0.62 0.02 0.22 0.01 0.01 0.04
-1.8: 0.66 0.03 0.21 0.01 0.02 0.06
-1.6: 0.65 0.02 0.21 0.01 0.02 0.06
-1.4: 0.56 0.02 0.17 0.01 0.02 0.05
-1.2: 0.51 0.02 0.15 0.01 0.02 0.05
-1.0: 0.48 0.02 0.14 0.01 0.02 0.04
-0.8: 0.38 0.02 0.09 0.01 0.03 0.03
-0.6: 0.34 0.02 0.08 0.01 0.03 0.03
-0.4: 0.28 0.01 0.07 0.01 0.02 0.03
-0.2: 0.18 0.01 0.04 0.01 0.01 0.02
0.0: 0.20 0.01 0.04 0.01 0.02 0.02
0.2: 0.32 0.02 0.07 0.01 0.02 0.03
0.4: 0.47 0.03 0.11 0.01 0.03 0.04
0.6: 0.71 0.04 0.18 0.01 0.04 0.05
0.8: 0.74 0.04 0.21 0.01 0.04 0.04
1.0: 0.55 0.03 0.16 0.01 0.03 0.03
1.2: 0.53 0.03 0.16 0.01 0.03 0.03
1.4: 0.61 0.03 0.18 0.01 0.04 0.04
1.6: 0.61 0.02 0.17 0.01 0.04 0.03
1.8: 0.64 0.02 0.18 0.01 0.04 0.04
2.0: 0.61 0.02 0.19 0.01 0.03 0.04
2.2: 0.76 0.02 0.23 0.01 0.04 0.05
2.4: 0.66 0.02 0.19 0.01 0.04 0.05
2.6: 0.73 0.02 0.21 0.01 0.05 0.05
2.8: 0.66 0.02 0.20 0.01 0.05 0.05
3.0: 0.56 0.01 0.17 0.01 0.04 0.04
3.2: 0.56 0.01 0.16 0.00 0.04 0.04
3.4: 0.64 0.01 0.18 0.00 0.05 0.05
3.6: 0.61 0.01 0.17 0.00 0.05 0.05
3.8: 0.50 0.01 0.13 0.00 0.05 0.04

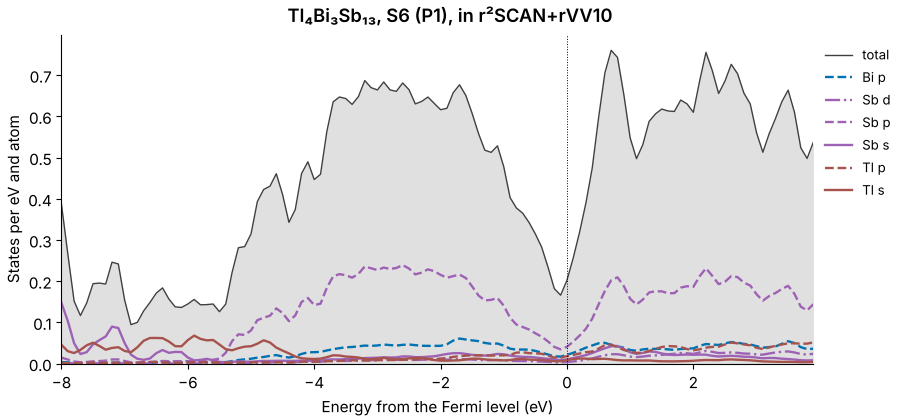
Density of states of S6, smeared by 0.1 eV. It is a metal. No bands along a path were calculated for this cell of 40 atoms.
